# The orderings of Sr2SnB12O21 on framework F1

The nominal charges in Sr2SnB12O21 are Sr +2, Sn +2, B +3 and O -2. This lists ways in which its elements can be arranged on one framework, each relaxed, atoms and cell together. These energies come from a learned interatomic potential, not from DFT, and are for static structures at zero pressure.

Framework F1 was taken from state S1. In its cell of 36 atoms, Sr and Sn share sites, which gives 3 arrangements. With the shared sites taken as alike it has space group P1, and 3 symmetry operations map the cell on itself. Symmetry leaves 1 distinct ones, and all were relaxed.

The mean cell, in Å and degrees: a 6.110, b 6.167, c 8.608, α 78.4, β 71.4, γ 89.1
Its other atoms, in fractional coordinates:
B 0.846 0.627 0.325
B 0.495 0.001 0.701
B 0.862 0.001 0.439
B 0.230 0.609 0.080
B 0.512 0.960 0.992
B 0.162 0.335 0.368
B 0.529 0.334 0.106
B 0.896 0.942 0.747
B 0.179 0.294 0.659
B 0.829 0.668 0.034
B 0.195 0.667 0.773
B 0.563 0.276 0.414
O 0.666 0.466 0.440
O 0.064 0.502 0.252
O 0.780 0.743 0.186
O 0.091 0.679 0.959
O 0.895 0.773 0.423
O 0.424 0.779 0.706
O 0.040 0.773 0.689
O 0.333 0.799 0.107
O 0.730 0.834 0.918
O 0.446 0.076 0.853
O 0.757 0.012 0.626
O 0.563 0.107 0.089
O 0.113 0.410 0.520
O 0.707 0.106 0.356
O 0.000 0.132 0.773
O 0.090 0.113 0.374
O 0.397 0.168 0.585
O 0.424 0.345 0.293
O 0.229 0.439 0.756
O 0.757 0.446 0.041
O 0.374 0.440 0.022
The shared sites:
1 0.351 0.812 0.384
2 0.015 0.147 0.050
3 0.683 0.481 0.715

Each line gives the elements on the shared sites in that order, the space group before relaxing if it isn't P1, the number of arrangements that symmetry makes the same as this one, the relaxed volume in Å³/atom, and the energy in meV per atom above the lowest state of Sr2SnB12O21 that the search found. 

Sr Sn Sr, ×3, 8.36, 0.0

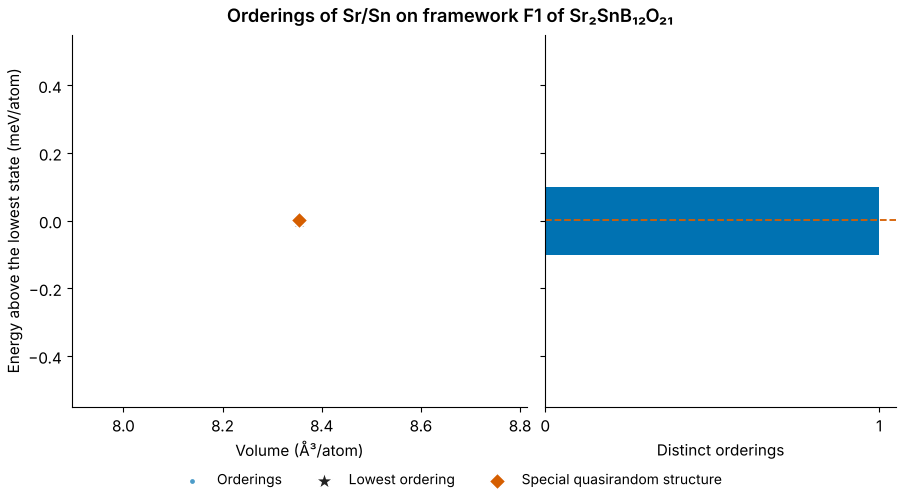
The 1 distinct orderings of Sr/Sn in the 36-atom cell of framework F1 lie from 0.0 to 0.0 meV/atom once relaxed. The special quasirandom structure lies at 0.0. The mean over all arrangements is 0.0.
